# Thermoelectric transport: Na4SrTe2F2, polymorph F2

The bands are VASP's, in r²SCAN, with a Hubbard U where the polymorph has one.

The nominal charges in Na4SrTe2F2 are Na +1, Sr +2, Te -2 and F -1.

## Thermoelectric transport in Na4SrTe2F2 (F2)

The values are those of state F2-1, which stands for the polymorph. The bands, and any rates of scattering, are those of the calculation of the carriers.

### From the bands alone

The Seebeck coefficient S is the mean entropy that a carrier takes with it, over its charge. It depends on how the time between collisions changes with energy, and not on its size, so with few carriers, all of one kind, the bands nearly settle it. Rigid bands are filled to each doping. Two simple models show how much it hangs on the scattering: one time for all carriers, and a rate in proportion to the density of states, as sound waves give. σ/τ is the conductivity for each second of that one time. A mean S is tr(σS)/tr σ, in which each direction counts by its conductivity, so off-diagonal terms can put it outside the three entries shown. The second model's rate can turn the sign of S, which is that model's doing and no prediction. Where heat excites about as many carriers as the doping gives, electrons and holes cancel in S, which then hangs on the gap and on the ratio of their times.

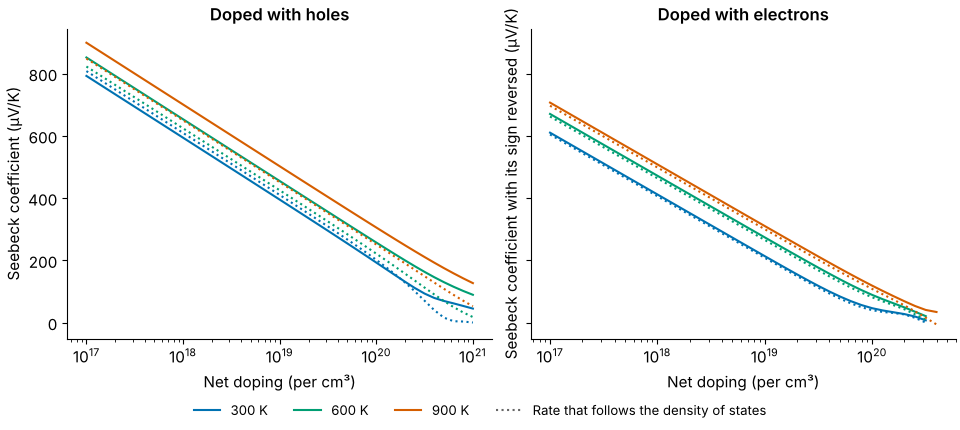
The Seebeck coefficient of Na4SrTe2F2 (F2) from its bands alone, for grains side by side. Solid lines give every carrier the same time between collisions, and dotted ones a rate of scattering in proportion to the density of states.

With holes, BoltzTraP2's sums give the following, with S in μV/K:

| T (K) | Net doping per cm³ | Fermi level into the band (eV) | S xx | S yy | S zz | Mean S | Mean S in the second model | σ/τ (S/(m s)) |
| --- | --- | --- | --- | --- | --- | --- | --- | --- |
| 300 | 10¹⁷ | −0.192 | +1155 | +789 | +736 | +793 | +808 | 2.81×10¹⁵ |
| 300 | 3×10¹⁷ | −0.163 | +1060 | +695 | +641 | +698 | +713 | 8.42×10¹⁵ |
| 300 | 10¹⁸ | −0.132 | +956 | +591 | +538 | +594 | +610 | 2.81×10¹⁶ |
| 300 | 3×10¹⁸ | −0.103 | +861 | +496 | +443 | +499 | +515 | 8.42×10¹⁶ |
| 300 | 10¹⁹ | −0.072 | +755 | +392 | +341 | +395 | +410 | 2.81×10¹⁷ |
| 300 | 3×10¹⁹ | −0.041 | +655 | +296 | +251 | +300 | +314 | 8.43×10¹⁷ |
| 300 | 10²⁰ | −0.003 | +528 | +188 | +174 | +193 | +202 | 2.82×10¹⁸ |
| 300 | 3×10²⁰ | +0.052 | +351 | +88 | +257 | +97 | +77 | 8.41×10¹⁸ |
| 300 | 10²¹ | +0.167 | +105 | +25 | +305 | +45 | 0 | 2.40×10¹⁹ |
| 600 | 10¹⁷ | −0.415 | +1041 | +835 | +1259 | +852 | +823 | 2.65×10¹⁵ |
| 600 | 3×10¹⁷ | −0.358 | +946 | +741 | +1164 | +757 | +728 | 7.94×10¹⁵ |
| 600 | 10¹⁸ | −0.296 | +843 | +637 | +1061 | +654 | +624 | 2.65×10¹⁶ |
| 600 | 3×10¹⁸ | −0.239 | +748 | +542 | +966 | +559 | +530 | 7.94×10¹⁶ |
| 600 | 10¹⁹ | −0.176 | +643 | +438 | +863 | +455 | +425 | 2.64×10¹⁷ |
| 600 | 3×10¹⁹ | −0.118 | +546 | +343 | +769 | +361 | +330 | 7.91×10¹⁷ |
| 600 | 10²⁰ | −0.049 | +433 | +239 | +666 | +257 | +222 | 2.61×10¹⁸ |
| 600 | 3×10²⁰ | +0.027 | +313 | +145 | +561 | +167 | +118 | 7.58×10¹⁸ |
| 600 | 10²¹ | +0.145 | +162 | +62 | +397 | +90 | +18 | 2.13×10¹⁹ |
| 900 | 10¹⁷ | −0.663 | +1017 | +876 | +1221 | +899 | +848 | 2.27×10¹⁵ |
| 900 | 3×10¹⁷ | −0.577 | +923 | +781 | +1127 | +805 | +754 | 6.80×10¹⁵ |
| 900 | 10¹⁸ | −0.484 | +819 | +677 | +1023 | +701 | +650 | 2.27×10¹⁶ |
| 900 | 3×10¹⁸ | −0.399 | +724 | +583 | +928 | +606 | +555 | 6.80×10¹⁶ |
| 900 | 10¹⁹ | −0.305 | +620 | +479 | +824 | +503 | +451 | 2.26×10¹⁷ |
| 900 | 3×10¹⁹ | −0.218 | +524 | +384 | +728 | +408 | +356 | 6.76×10¹⁷ |
| 900 | 10²⁰ | −0.120 | +417 | +281 | +620 | +306 | +251 | 2.22×10¹⁸ |
| 900 | 3×10²⁰ | −0.022 | +312 | +189 | +513 | +215 | +154 | 6.39×10¹⁸ |
| 900 | 10²¹ | +0.110 | +188 | +101 | +374 | +127 | +53 | 1.82×10¹⁹ |

With four different tenths of the k-points left out of the fit, the mean S at 300 K and 10¹⁹ holes per cm³ is +394.8, +395.4, +395.3 and +395.4.

With electrons, BoltzTraP2's sums give the following, with S in μV/K:

| T (K) | Net doping per cm³ | Fermi level into the band (eV) | S xx | S yy | S zz | Mean S | Mean S in the second model | σ/τ (S/(m s)) |
| --- | --- | --- | --- | --- | --- | --- | --- | --- |
| 300 | 10¹⁷ | −0.132 | −611 | −609 | −601 | −610 | −605 | 6.52×10¹⁵ |
| 300 | 3×10¹⁷ | −0.104 | −517 | −515 | −506 | −516 | −510 | 1.95×10¹⁶ |
| 300 | 10¹⁸ | −0.072 | −413 | −411 | −402 | −412 | −406 | 6.51×10¹⁶ |
| 300 | 3×10¹⁸ | −0.042 | −318 | −316 | −308 | −317 | −312 | 1.95×10¹⁷ |
| 300 | 10¹⁹ | −0.005 | −214 | −213 | −208 | −214 | −208 | 6.48×10¹⁷ |
| 300 | 3×10¹⁹ | +0.042 | −122 | −123 | −136 | −122 | −116 | 1.91×10¹⁸ |
| 300 | 10²⁰ | +0.148 | −44 | −49 | −112 | −47 | −40 | 5.79×10¹⁸ |
| 300 | 3×10²⁰ | +0.406 | −2 | −18 | −7 | −11 | −2 | 1.55×10¹⁹ |
| 600 | 10¹⁷ | −0.301 | −669 | −672 | −869 | −670 | −662 | 6.21×10¹⁵ |
| 600 | 3×10¹⁷ | −0.244 | −575 | −577 | −775 | −576 | −568 | 1.86×10¹⁶ |
| 600 | 10¹⁸ | −0.182 | −471 | −473 | −672 | −472 | −464 | 6.20×10¹⁶ |
| 600 | 3×10¹⁸ | −0.123 | −376 | −379 | −582 | −377 | −369 | 1.86×10¹⁷ |
| 600 | 10¹⁹ | −0.056 | −272 | −276 | −492 | −274 | −266 | 6.16×10¹⁷ |
| 600 | 3×10¹⁹ | +0.017 | −179 | −183 | −437 | −181 | −172 | 1.82×10¹⁸ |
| 600 | 10²⁰ | +0.143 | −87 | −92 | −463 | −89 | −82 | 5.71×10¹⁸ |
| 600 | 3×10²⁰ | +0.402 | −11 | −35 | −721 | −24 | −13 | 1.48×10¹⁹ |
| 900 | 10¹⁷ | −0.485 | −704 | −710 | −1500 | −707 | −697 | 5.94×10¹⁵ |
| 900 | 3×10¹⁷ | −0.400 | −609 | −616 | −1406 | −612 | −602 | 1.78×10¹⁶ |
| 900 | 10¹⁸ | −0.306 | −505 | −512 | −1302 | −509 | −499 | 5.94×10¹⁶ |
| 900 | 3×10¹⁸ | −0.219 | −411 | −417 | −1206 | −414 | −404 | 1.78×10¹⁷ |
| 900 | 10¹⁹ | −0.121 | −307 | −314 | −1099 | −310 | −300 | 5.90×10¹⁷ |
| 900 | 3×10¹⁹ | −0.021 | −213 | −221 | −995 | −217 | −207 | 1.75×10¹⁸ |
| 900 | 10²⁰ | +0.130 | −114 | −124 | −846 | −119 | −108 | 5.55×10¹⁸ |
| 900 | 3×10²⁰ | +0.387 | −29 | −55 | −585 | −43 | −21 | 1.40×10¹⁹ |

With four different tenths of the k-points left out of the fit, the mean S at 300 K and 10¹⁹ electrons per cm³ is −213.4, −213.7, −213.6 and −213.7.

### Limits

The error bar on a Seebeck coefficient from the bands alone is its largest change when a tenth of the k-points is left out of the fit. That covers the sampling alone, and not the functional or the model. Along [0 −1 0] and (0.00, 0.00, 1.00) the holes' mass is over 3, so their motion that way would be by hopping, and band transport's values along it aren't to be believed. Along (0.00, 0.00, 1.00) the electrons' mass is over 3, so their motion that way would be by hopping, and band transport's values along it aren't to be believed. Spin–orbit coupling is left out of F2-1, though heavy elements make up much of a band edge in the run that relaxed the cell, so that side's mass is uncertain. No power factor is given. The scattering wasn't calculated. The bands are taken as rigid, and as they are at 0 K. Whether the crystal can be doped so far, or survives these temperatures, isn't decided here.
